# The vibrations of K2TlAgHg2Sb6O18

The nominal charges in K2TlAgHg2Sb6O18 are K +1, Tl +1, Ag +1, Hg +1, Sb +5 and O -2. These are the harmonic vibrations of its low states, in a learned interatomic potential.

## S1, at 0.0 meV/atom

Harmonic phonons, in a supercell of 120 atoms: the mean frequency is 10.34 THz and the highest 26.01 THz.
At the few wave vectors tested for instability, no mode lies below 0.3i THz.
The zero-point energy is 64.1 meV/atom. The vibrational free energy is 27.7 meV/atom at 300 K and -204.4 at 900 K, with entropies of 2.80 and 5.75 k per atom.

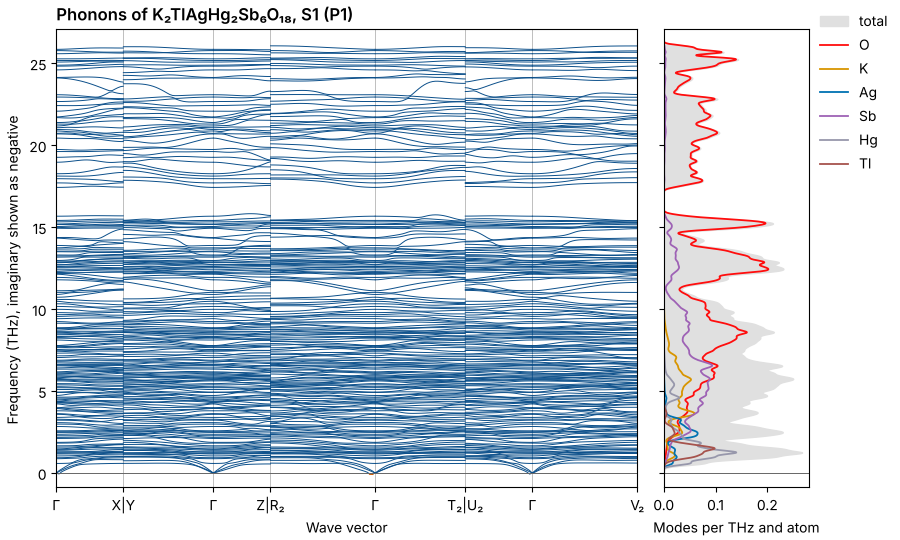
The phonon dispersion of S1, the lowest state, and its density of states by element, from finite displacements in a supercell of 960 atoms in the learned potential, with no splitting of longitudinal and transverse optical modes at Γ. No branch is imaginary by more than 0.1i THz. The top tenth of the frequency range, which ends near 26.1 THz, is 96% O by kinetic energy, and the lowest 15% of the modes are 35% Hg, 21% Tl and 17% Ag.

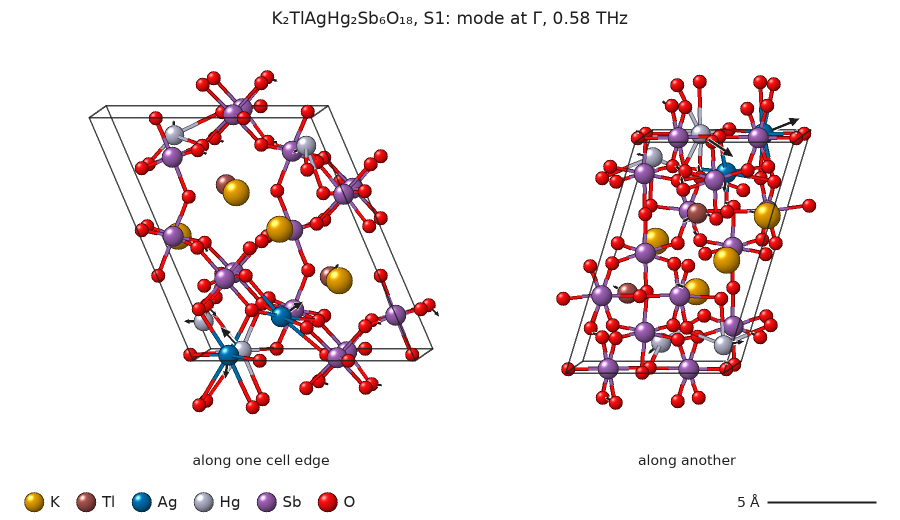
The lowest optical mode at Γ, in S1: 0.58 THz (19 cm⁻¹). By kinetic energy it is 61% Hg and 27% Ag. The arrows give the atoms' displacements, much enlarged and seen along two edges of the cell. Those under 15% of the largest are left out.

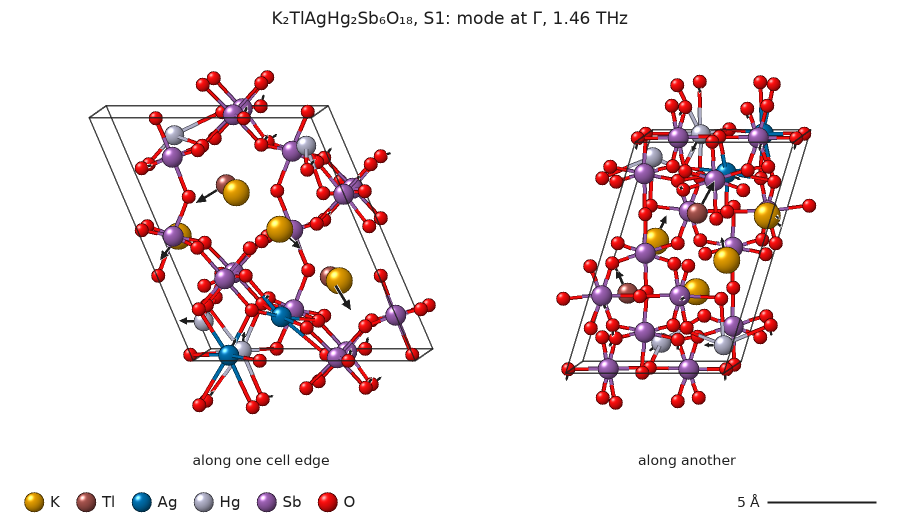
The mode at Γ in which Tl carries most of the motion, in S1: 1.46 THz (49 cm⁻¹). By kinetic energy it is 69% Tl and 18% Hg. The arrows give the atoms' displacements, much enlarged and seen along two edges of the cell. Those under 15% of the largest are left out.

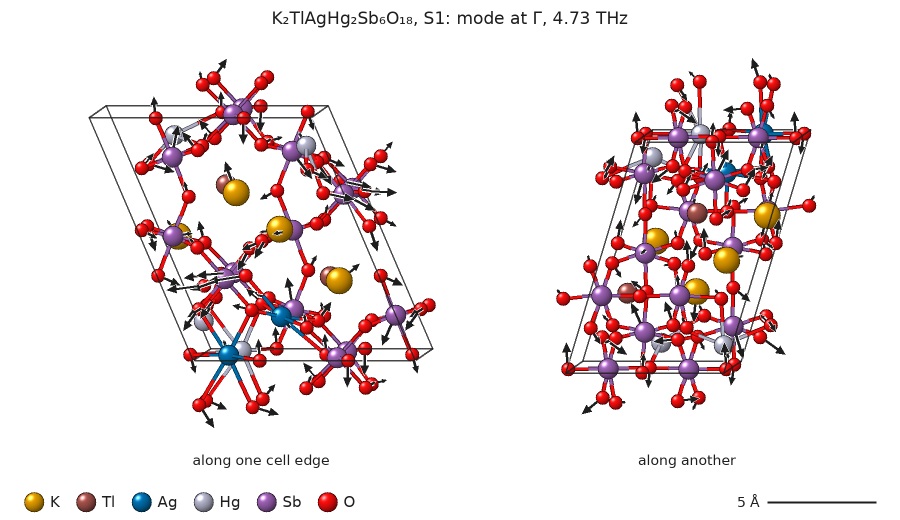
The mode at Γ in which Sb carries most of the motion, in S1: 4.73 THz (158 cm⁻¹). By kinetic energy it is 72% Sb and 21% O. The arrows give the atoms' displacements, much enlarged and seen along two edges of the cell. Those under 15% of the largest are left out.

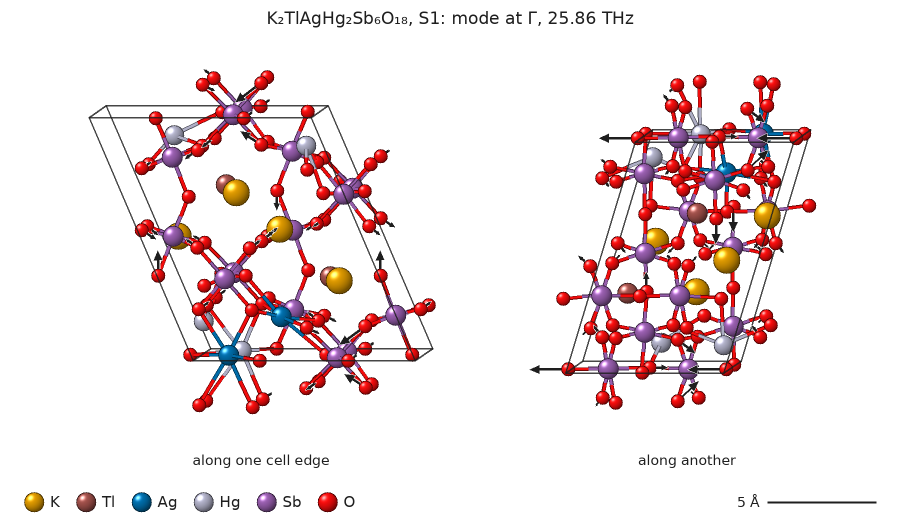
The highest mode at Γ, in S1: 25.86 THz (863 cm⁻¹). By kinetic energy it is 97% O. The arrows give the atoms' displacements, much enlarged and seen along two edges of the cell. Those under 15% of the largest are left out.

## S33, at +2.2 meV/atom

Harmonic phonons, in a supercell of 120 atoms: the mean frequency is 10.36 THz and the highest 26.02 THz.
At the few wave vectors tested for instability, no mode lies below 0.3i THz.
The zero-point energy is 64.2 meV/atom. The vibrational free energy is 27.7 meV/atom at 300 K and -204.6 at 900 K, with entropies of 2.81 and 5.75 k per atom.

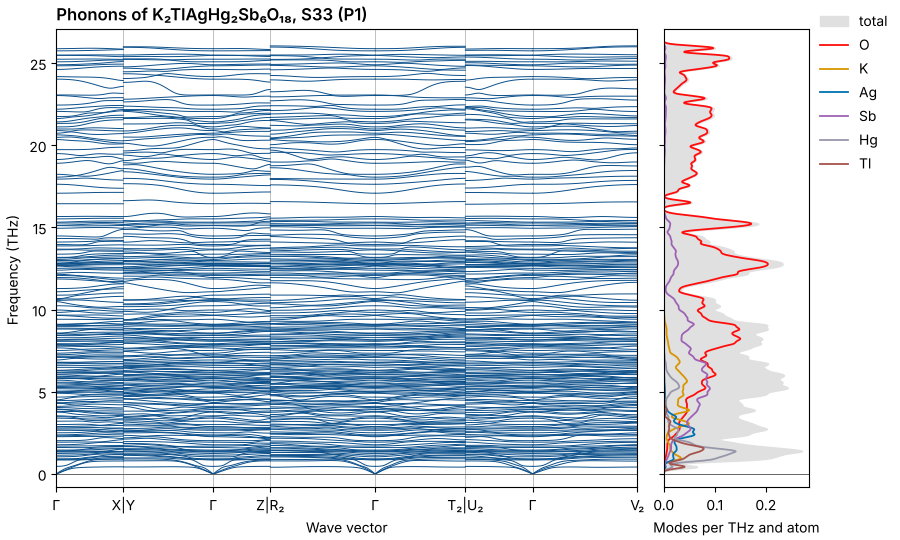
The phonon dispersion of S33, at +2.2 meV/atom, and its density of states by element, from finite displacements in a supercell of 960 atoms in the learned potential, with no splitting of longitudinal and transverse optical modes at Γ. No branch is imaginary. The top tenth of the frequency range, which ends near 26.1 THz, is 96% O by kinetic energy, and the lowest 15% of the modes are 35% Hg, 20% Tl and 17% Ag.

## S167, at +4.2 meV/atom

Harmonic phonons, in a supercell of 120 atoms: the mean frequency is 10.37 THz and the highest 26.10 THz.
At the few wave vectors tested for instability, no mode lies below 0.3i THz.
The zero-point energy is 64.4 meV/atom. The vibrational free energy is 28.3 meV/atom at 300 K and -202.8 at 900 K, with entropies of 2.79 and 5.72 k per atom.

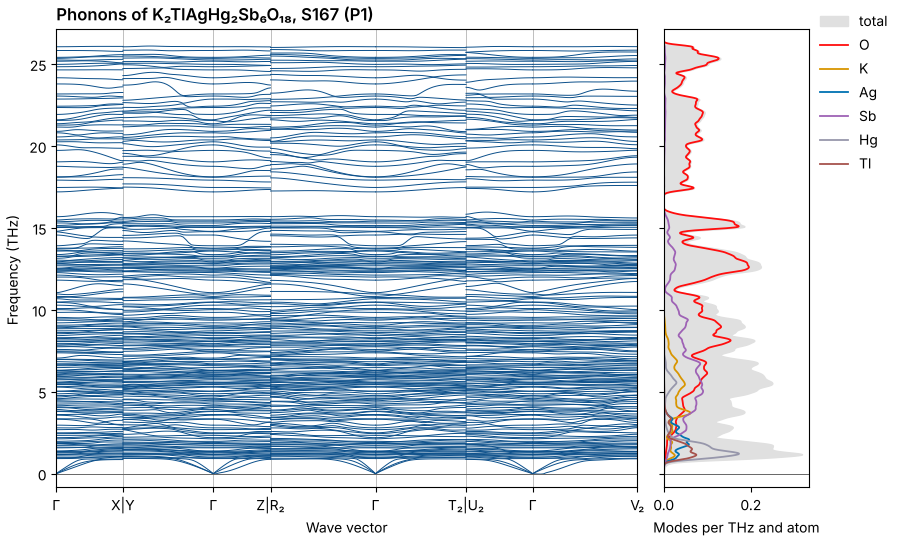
The phonon dispersion of S167, at +4.2 meV/atom, and its density of states by element, from finite displacements in a supercell of 960 atoms in the learned potential, with no splitting of longitudinal and transverse optical modes at Γ. No branch is imaginary by more than 0.1i THz. The top tenth of the frequency range, which ends near 26.1 THz, is 96% O by kinetic energy, and the lowest 15% of the modes are 35% Hg, 19% Tl and 19% Ag.
